# Inelastic neutron scattering: Sr2SnB12O21, polymorph F1

The nominal charges in Sr2SnB12O21 are Sr +2, Sn +2, B +3 and O -2.

The phonons here are calculated in the learned interatomic potential that was used for the structure search.

A neutron that creates a phonon loses that phonon's energy, so the scattering at each momentum transfer Q maps the spectrum. For one mode of angular frequency ω and eigenvector e, the strength is |Σ b·exp(−Q·U·Q/2)·(Q·e)/√m|²·(n + 1)·ħ/(2ω). Σ runs over the primitive cell's N atoms, b is the natural element's coherent scattering length in pymatgen's table, U the atom's mean square displacement, m its mass and n the mode's occupation. The dynamical matrix is taken at Q with the atoms' positions in its phases, so e already holds the phase factor through which the atoms interfere. S(Q, E) is the sum of the strengths in an energy bin, averaged over the directions of Q, and divided by N and by the bin's width. Modes under 0.1 THz are left out.

Polymorph F1's values are those of ordering F1-1 (P1, 36 atoms) alone. It stands for 100% of the weight at 300 K, which is its own and that of any other orderings that weren't calculated and are assigned to it. It is periodic, so disorder among the sites isn't included.

## Polymorph F1

The phonons are the learned potential's, from a supercell of 3924 atoms. In each of 40 shells of Q, 0.25 1/Å thick, 100 vectors were drawn at random. The table gives S(Q, E) in thousandths of fm² per meV and atom, averaged over ranges of Q in 1/Å. Empty rows are skipped. Below the optical modes the scattering comes from few of the vectors, and is the least sure. Warming fills the low modes, but its thermal factor also weakens every one-phonon line, so the warm spectrum can lie under the cold one at high energies.

| Energy (meV) | 20 K, Q 0 to 2 | 20 K, Q 2 to 4 | 20 K, Q 4 to 6 | 20 K, Q 6 to 8 | 20 K, Q 8 to 10 | 300 K, Q 2 to 10 |
| --- | --- | --- | --- | --- | --- | --- |
| 0.0 to 2.6 | 0.0 | 0.0 | 0.0 | 0.1 | 0.1 | 0.4 |
| 2.6 to 5.2 | 0.7 | 3.8 | 14.0 | 21.5 | 35.7 | 64.2 |
| 5.2 to 7.8 | 0.4 | 2.4 | 6.3 | 16.5 | 34.3 | 45.8 |
| 7.8 to 10.5 | 0.1 | 1.4 | 5.5 | 13.5 | 22.7 | 30.6 |
| 10.5 to 13.1 | 0.7 | 8.4 | 21.9 | 38.0 | 65.1 | 69.3 |
| 13.1 to 15.7 | 0.9 | 8.6 | 23.4 | 40.1 | 63.6 | 63.7 |
| 15.7 to 18.3 | 0.9 | 8.6 | 23.8 | 41.0 | 70.2 | 61.9 |
| 18.3 to 20.9 | 0.7 | 5.3 | 14.3 | 23.5 | 40.0 | 34.6 |
| 20.9 to 23.5 | 1.2 | 10.9 | 35.7 | 48.0 | 94.8 | 72.6 |
| 23.5 to 26.1 | 1.2 | 8.4 | 28.3 | 40.1 | 78.8 | 56.2 |
| 26.1 to 28.8 | 1.2 | 11.9 | 30.6 | 46.3 | 83.7 | 58.6 |
| 28.8 to 31.4 | 1.1 | 8.3 | 28.1 | 40.6 | 73.8 | 48.8 |
| 31.4 to 34.0 | 0.9 | 7.3 | 22.7 | 33.6 | 56.2 | 37.3 |
| 34.0 to 36.6 | 1.0 | 5.8 | 20.0 | 28.5 | 53.7 | 32.6 |
| 36.6 to 39.2 | 1.1 | 7.0 | 21.0 | 32.6 | 54.7 | 33.6 |
| 39.2 to 41.8 | 1.0 | 6.4 | 19.1 | 30.4 | 54.5 | 31.3 |
| 41.8 to 44.5 | 1.0 | 5.4 | 18.4 | 27.0 | 44.2 | 26.3 |
| 44.5 to 47.1 | 1.0 | 6.2 | 19.5 | 28.2 | 49.3 | 28.0 |
| 47.1 to 49.7 | 0.9 | 4.8 | 15.8 | 25.1 | 41.8 | 23.4 |
| 49.7 to 52.3 | 1.2 | 5.5 | 18.8 | 26.9 | 47.1 | 25.8 |
| 52.3 to 54.9 | 0.8 | 4.0 | 12.7 | 19.0 | 30.5 | 17.3 |
| 54.9 to 57.5 | 0.6 | 2.8 | 11.2 | 16.7 | 27.1 | 14.9 |
| 57.5 to 60.1 | 0.6 | 3.9 | 14.1 | 18.2 | 33.3 | 17.6 |
| 60.1 to 62.8 | 0.7 | 3.8 | 13.1 | 21.6 | 36.3 | 18.7 |
| 62.8 to 65.4 | 0.6 | 3.6 | 14.0 | 19.5 | 37.9 | 18.6 |
| 65.4 to 68.0 | 0.6 | 3.5 | 13.6 | 19.8 | 35.9 | 18.0 |
| 68.0 to 70.6 | 0.4 | 2.9 | 11.7 | 18.2 | 28.1 | 15.0 |
| 70.6 to 73.2 | 0.4 | 2.7 | 13.0 | 16.9 | 30.6 | 15.4 |
| 73.2 to 75.8 | 0.6 | 3.0 | 14.0 | 18.7 | 33.5 | 16.8 |
| 75.8 to 78.4 | 0.7 | 3.9 | 17.9 | 25.3 | 43.6 | 21.9 |
| 78.4 to 81.1 | 0.5 | 2.7 | 11.9 | 17.5 | 28.9 | 14.7 |
| 81.1 to 83.7 | 0.5 | 2.5 | 10.2 | 16.5 | 27.7 | 13.6 |
| 83.7 to 86.3 | 0.5 | 3.1 | 10.4 | 17.7 | 31.8 | 15.1 |
| 86.3 to 88.9 | 0.6 | 3.8 | 13.3 | 22.5 | 34.9 | 17.8 |
| 88.9 to 91.5 | 0.5 | 2.9 | 8.9 | 15.4 | 23.9 | 12.2 |
| 91.5 to 94.1 | 0.4 | 2.4 | 7.0 | 13.9 | 21.1 | 10.6 |
| 94.1 to 96.8 | 0.4 | 3.0 | 6.7 | 12.7 | 18.8 | 9.9 |
| 96.8 to 99.4 | 0.6 | 3.8 | 8.6 | 18.9 | 25.4 | 13.5 |
| 99.4 to 102.0 | 0.7 | 3.5 | 9.0 | 18.3 | 25.3 | 13.3 |
| 102.0 to 104.6 | 0.8 | 3.0 | 7.2 | 15.2 | 20.5 | 10.9 |
| 104.6 to 107.2 | 0.5 | 2.5 | 5.2 | 13.2 | 16.9 | 8.9 |
| 107.2 to 109.8 | 0.4 | 2.6 | 5.4 | 13.5 | 16.6 | 9.0 |
| 109.8 to 112.4 | 0.4 | 2.7 | 6.0 | 12.8 | 16.5 | 9.0 |
| 112.4 to 115.1 | 0.4 | 2.4 | 5.7 | 12.8 | 15.8 | 8.6 |
| 115.1 to 117.7 | 0.4 | 2.3 | 5.3 | 11.6 | 14.7 | 8.0 |
| 117.7 to 120.3 | 0.4 | 1.8 | 4.2 | 9.2 | 13.3 | 6.7 |
| 120.3 to 122.9 | 0.3 | 1.7 | 3.7 | 7.8 | 11.5 | 5.8 |
| 122.9 to 125.5 | 0.3 | 2.4 | 4.5 | 10.7 | 14.3 | 7.5 |
| 125.5 to 128.1 | 0.4 | 3.1 | 5.5 | 13.5 | 16.7 | 9.1 |
| 128.1 to 130.7 | 0.3 | 2.7 | 4.7 | 11.7 | 16.6 | 8.4 |
| 130.7 to 133.4 | 0.4 | 3.2 | 5.4 | 13.3 | 18.8 | 9.5 |
| 133.4 to 136.0 | 0.4 | 2.8 | 4.9 | 12.5 | 17.1 | 8.7 |
| 136.0 to 138.6 | 0.4 | 2.8 | 5.2 | 12.1 | 17.3 | 8.8 |
| 138.6 to 141.2 | 0.3 | 2.8 | 4.5 | 11.7 | 14.5 | 7.8 |
| 141.2 to 143.8 | 0.3 | 2.7 | 4.4 | 11.5 | 14.4 | 7.7 |
| 143.8 to 146.4 | 0.2 | 2.3 | 3.9 | 9.5 | 13.9 | 6.9 |
| 146.4 to 149.0 | 0.2 | 2.3 | 4.2 | 9.7 | 13.7 | 7.0 |
| 149.0 to 151.7 | 0.2 | 2.5 | 3.4 | 8.8 | 10.7 | 5.9 |
| 151.7 to 154.3 | 0.2 | 2.5 | 3.2 | 9.1 | 10.5 | 5.9 |
| 154.3 to 156.9 | 0.1 | 1.9 | 2.6 | 7.4 | 8.6 | 4.8 |
| 156.9 to 159.5 | 0.1 | 1.2 | 1.5 | 4.1 | 6.3 | 3.1 |
| 159.5 to 162.1 | 0.0 | 0.7 | 0.8 | 2.5 | 2.4 | 1.5 |
| 162.1 to 164.7 | 0.0 | 0.4 | 0.4 | 0.9 | 1.0 | 0.6 |
| 164.7 to 167.4 | 0.0 | 0.3 | 0.2 | 0.5 | 1.0 | 0.5 |
| 167.4 to 170.0 | 0.0 | 0.0 | 0.1 | 0.3 | 0.4 | 0.2 |
| 170.0 to 172.6 | 0.0 | 0.0 | 0.0 | 0.0 | 0.1 | 0.0 |
| 172.6 to 175.2 | 0.0 | 0.0 | 0.0 | 0.0 | 0.0 | 0.0 |

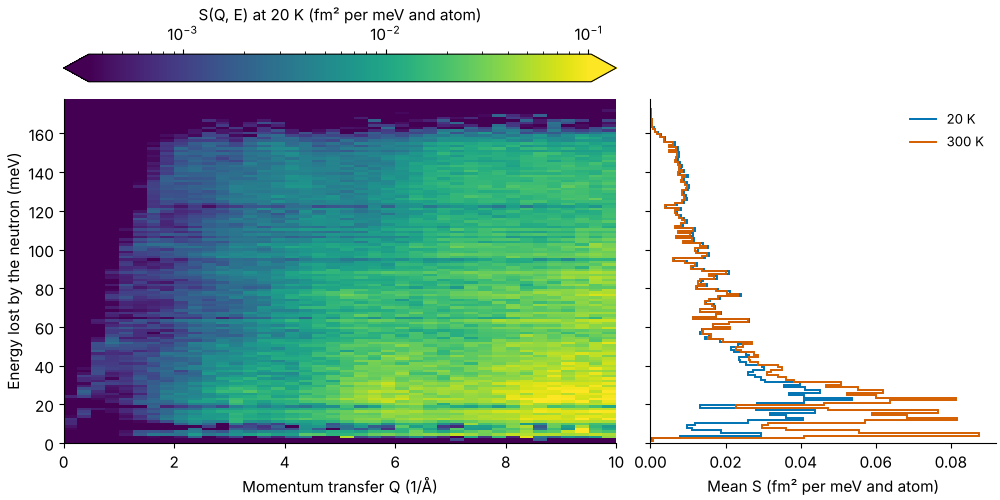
The coherent one-phonon scattering by a powder of F1 at 20 K (left, on a logarithmic scale), and its mean over Q from 2 to 10 1/Å at two temperatures (right). The speckle comes from sampling 100 vectors in each shell of Q.

These are the peaks of the mean spectrum at 20 K. A peak is a bin, 1.31 meV wide, that stands over three combined standard errors above the dip between it and any higher one. The search starts after the first bin that lies wholly above 0.1 THz, and at most the ten highest are listed.

| Energy (meV) | THz | S (fm² per meV and atom) | Standard error of S over ten batches of directions |
| --- | --- | --- | --- |
| 4.6 | 1.11 | 0.0296 | ±0.0016 |
| 12.4 | 3.00 | 0.0407 | ±0.0019 |
| 16.3 | 3.95 | 0.0437 | ±0.0010 |
| 22.9 | 5.53 | 0.0538 | ±0.0023 |
| 26.8 | 6.48 | 0.0450 | ±0.0016 |
| 59.5 | 14.38 | 0.0210 | ±0.0010 |
| 63.4 | 15.33 | 0.0262 | ±0.0010 |
| 67.3 | 16.28 | 0.0189 | ±0.0009 |
| 76.5 | 18.49 | 0.0242 | ±0.0006 |
| 88.3 | 21.34 | 0.0209 | ±0.0004 |

## Limits

As a test, six supercells were drawn from the harmonic phonons' own distribution of displacements, with zero-point motion. This is the rms force that the harmonic constants miss in them, as a share of the whole, at the first of 100, 300 and 600 K where it passes 40%. The test's supercell is smaller than the phonons', and has harmonic constants of its own. A large share need not shift an element's mean frequency much.

| T (K) | All atoms of F1 | B | O | Sr | Sn |
| --- | --- | --- | --- | --- | --- |
| 300 | 22% | 22% | 21% | 21% | 53% |

The bars cover the sampling alone. Incoherent scattering, absorption, scattering by several phonons and the modes' widths are left out, as is which Q and E an instrument can reach. For Sn in F1 53% of the rms force isn't harmonic at 300 K, so that element's motion is rough from there. No separate long-range electric term is added to the phonons, so the splitting of longitudinal from transverse optical modes is missing at Γ and rough near it. Neutrons are strongly absorbed by natural B, and that absorption is left out.
